# The orderings of Ti2Si3Se9O on framework F3

The nominal charges in Ti2Si3Se9O are Ti +4, Si +4, Se -2 and O -2. This lists ways in which its elements can be arranged on one framework, each relaxed, atoms and cell together. These energies come from a learned interatomic potential, not from DFT, and are for static structures at zero pressure.

Framework F3 was taken from state S9. In its cell of 45 atoms, O and Se share sites, which gives 4060 arrangements. With the shared sites taken as alike it has space group Cm, and 6 symmetry operations map the cell on itself. Symmetry leaves 790 distinct ones, and all were relaxed. In 8 the atoms left the framework as they relaxed.

The mean cell, in Å and degrees: a 8.785, b 8.789, c 14.402, α 85.1, β 95.0, γ 107.5
Its other atoms, in fractional coordinates:
Ti 0.805 0.197 0.120
Ti 0.548 0.118 0.294
Ti 0.471 0.862 0.119
Ti 0.215 0.785 0.294
Ti 0.138 0.528 0.121
Ti 0.881 0.452 0.295
Si 0.730 0.937 0.940
Si 0.732 0.931 0.518
Si 0.529 0.467 0.738
Si 0.394 0.601 0.939
Si 0.403 0.600 0.519
Si 0.200 0.135 0.738
Si 0.065 0.273 0.941
Si 0.069 0.264 0.521
Si 0.865 0.802 0.739
The shared sites:
1 0.454 0.213 0.708
2 0.599 0.401 0.295
3 0.325 0.343 0.480
4 0.866 0.799 0.892
5 0.519 0.147 0.108
6 0.767 0.901 0.092
7 0.799 0.203 0.903
8 0.848 0.154 0.276
9 0.715 0.951 0.674
10 0.589 0.076 0.460
11 0.123 0.877 0.707
12 0.266 0.067 0.295
13 0.988 0.009 0.480
14 0.532 0.469 0.890
15 0.186 0.813 0.108
16 0.433 0.566 0.090
17 0.464 0.867 0.903
18 0.516 0.819 0.276
19 0.384 0.613 0.672
20 0.257 0.744 0.461
21 0.789 0.542 0.706
22 0.934 0.733 0.295
23 0.653 0.680 0.482
24 0.203 0.131 0.894
25 0.854 0.481 0.107
26 0.098 0.236 0.091
27 0.137 0.530 0.903
28 0.183 0.484 0.278
29 0.054 0.280 0.673
30 0.922 0.411 0.464

Each line gives the elements on the shared sites in that order, the space group before relaxing if it isn't P1, the number of arrangements that symmetry makes the same as this one, the relaxed volume in Å³/atom, and the energy in meV per atom above the lowest state of Ti2Si3Se9O that the search found. These are the 100 lowest of the 790, in no order.

Se Se Se O Se Se Se Se Se Se Se Se Se O Se Se Se Se Se Se Se Se Se Se Se Se Se Se O Se, Cm, ×3, 23.36, +22.8
Se Se Se Se Se Se Se Se Se O Se Se O O Se Se Se Se Se Se Se Se Se Se Se Se Se Se Se Se, ×6, 23.18, +50.6
Se Se Se Se Se Se Se Se Se Se Se Se Se Se Se Se Se Se O Se Se Se Se O O Se Se Se Se Se, ×6, 23.46, +48.7
Se O Se Se Se Se Se Se Se Se Se Se Se O Se Se Se Se Se Se Se Se Se Se Se Se Se Se O Se, ×6, 23.44, +48.4
Se Se Se Se Se O Se Se Se Se Se Se Se O Se Se Se Se Se O Se Se Se Se Se Se Se Se Se Se, ×6, 23.37, +45.1
Se Se Se Se Se Se Se Se O Se Se Se Se Se Se Se Se Se Se Se O Se Se Se Se Se Se Se O Se, ×6, 23.37, +49.8
Se Se Se Se Se Se Se Se Se Se Se Se Se O Se Se Se Se Se O Se Se Se O Se Se Se Se Se Se, ×6, 23.41, +31.5
Se Se Se Se O O Se Se Se Se Se Se Se Se Se Se Se Se Se Se Se Se Se O Se Se Se Se Se Se, ×6, 23.43, +52.4
Se Se Se Se Se Se Se Se Se Se Se Se Se O Se Se Se Se Se Se Se Se Se O O Se Se Se Se Se, ×6, 23.52, +37.6
Se Se Se Se Se Se Se Se Se Se Se Se Se O Se Se Se Se Se Se Se Se O O Se Se Se Se Se Se, ×6, 23.23, +32.2
Se Se O Se Se Se Se Se Se Se Se Se Se Se Se Se Se Se O Se Se Se Se Se Se Se Se Se Se O, ×6, 23.21, +50.3
Se Se Se O Se Se Se Se Se Se Se Se Se Se Se Se Se Se O Se Se Se Se Se Se Se Se Se O Se, Cm, ×3, 23.32, +37.8
Se Se Se Se Se Se Se Se Se Se Se Se Se O Se Se Se Se O Se Se Se Se Se O Se Se Se Se Se, ×6, 23.34, +43.9
Se Se Se Se O Se Se Se Se Se Se Se Se Se Se Se Se Se O Se Se Se Se O Se Se Se Se Se Se, ×6, 23.47, +51.5
Se Se Se Se Se Se Se Se Se Se Se Se Se O Se Se Se Se O O Se Se Se Se Se Se Se Se Se Se, Cm, ×3, 23.32, +44.2, left the framework
Se Se Se Se Se Se Se Se O Se Se Se Se Se Se Se Se Se Se Se Se Se O Se Se Se Se Se O Se, ×6, 23.26, +46.6
Se Se Se Se Se O Se Se Se Se Se Se Se Se Se Se Se Se Se O Se Se Se O Se Se Se Se Se Se, ×6, 23.30, +48.0
Se Se Se Se O Se Se Se Se Se Se Se Se O Se Se Se Se Se Se Se Se Se O Se Se Se Se Se Se, Cm, ×3, 23.52, +40.0
Se Se Se Se Se Se Se Se O Se Se Se O Se Se Se Se Se Se Se Se Se Se Se Se O Se Se Se Se, ×6, 23.17, +51.3
Se Se Se Se Se O Se Se Se Se Se Se Se Se Se Se Se Se Se Se Se Se O O Se Se Se Se Se Se, ×6, 23.14, +45.7
Se Se Se O Se Se Se Se Se Se Se Se Se Se Se Se Se Se Se O Se Se Se Se Se Se Se Se O Se, ×6, 23.34, +43.4
Se Se Se Se Se Se Se Se Se Se O Se Se Se Se Se Se Se Se Se Se Se Se O Se Se Se Se Se O, ×6, 23.41, +48.9
Se Se Se Se Se O Se Se Se Se Se Se Se Se Se Se Se Se Se Se Se Se Se O Se Se O Se Se Se, ×6, 23.30, +50.8
Se Se Se O Se Se Se Se Se Se Se Se Se Se Se Se Se Se Se Se Se Se O Se Se Se Se Se O Se, ×6, 23.19, +42.5
Se Se Se Se Se Se Se O Se Se Se Se Se O Se Se Se Se Se Se Se Se Se O Se Se Se Se Se Se, ×6, 23.39, +38.6
O Se O Se Se Se Se Se Se Se Se Se Se O Se Se Se Se Se Se Se Se Se Se Se Se Se Se Se Se, ×6, 23.27, +50.6
Se Se Se Se Se O Se Se Se Se Se Se Se Se Se O Se Se Se Se Se Se Se O Se Se Se Se Se Se, Cm, ×3, 23.30, +43.5
Se Se Se Se Se O Se Se Se Se Se Se Se O Se Se O Se Se Se Se Se Se Se Se Se Se Se Se Se, ×6, 23.23, +46.3
Se Se O Se Se Se Se Se Se Se Se Se Se Se Se Se Se Se Se Se Se Se Se O Se Se Se Se O Se, ×6, 23.09, +31.4, left the framework
O Se Se Se Se Se Se Se Se Se Se Se Se Se Se Se Se Se O Se Se Se Se Se Se Se Se Se O Se, Cm, ×3, 23.35, +46.1
Se Se Se Se Se Se Se Se Se Se Se Se Se Se Se Se Se Se Se Se Se Se Se O Se Se Se O O Se, ×6, 23.28, +42.5
Se Se O Se Se O Se Se Se Se Se Se Se Se Se Se Se Se Se Se Se Se Se Se Se Se Se Se O Se, ×6, 23.13, +49.4
Se Se Se Se Se Se Se Se Se Se Se Se Se O Se Se O Se Se Se Se Se Se O Se Se Se Se Se Se, ×6, 23.45, +34.9
O Se Se Se Se Se Se Se Se Se Se Se Se O Se Se Se Se Se Se Se Se Se Se Se Se Se Se O Se, ×6, 23.31, +38.1
Se Se Se Se Se Se Se Se Se Se Se Se Se Se Se Se O Se O Se Se Se Se O Se Se Se Se Se Se, ×6, 23.34, +48.7
Se Se Se Se Se Se Se O Se Se Se Se Se Se Se Se Se Se O Se Se Se Se O Se Se Se Se Se Se, ×6, 23.36, +49.9
Se Se Se Se Se Se Se Se Se Se Se Se Se Se Se Se Se Se Se Se Se O Se O Se Se Se Se O Se, ×6, 23.34, +39.4, left the framework
Se Se Se Se Se Se Se Se O Se Se Se Se Se Se Se Se Se O Se Se Se Se Se Se Se Se Se O Se, Cm, ×1, 23.51, +44.8
Se Se Se Se Se Se Se Se Se Se Se Se O Se Se Se Se Se O Se O Se Se Se Se Se Se Se Se Se, ×6, 23.21, +52.2
Se Se Se Se Se Se Se Se Se Se Se Se Se O Se Se Se Se Se Se Se Se Se O Se Se O Se Se Se, ×3, 23.35, +33.8
Se Se Se Se Se Se Se Se Se Se Se Se Se O Se O Se Se Se Se Se Se Se O Se Se Se Se Se Se, ×6, 23.33, +38.7
Se Se O Se Se Se Se Se Se Se Se Se Se O Se Se Se Se Se Se Se Se Se Se Se Se Se Se O Se, ×6, 23.15, +39.8
Se Se O Se Se Se Se Se Se Se Se Se Se Se Se Se Se Se O Se Se Se Se Se Se Se Se Se O Se, Cm, ×3, 23.24, +43.9
O Se Se Se Se Se Se Se Se Se Se Se Se Se Se Se Se Se Se Se Se Se Se O Se Se Se Se O Se, ×6, 23.24, +28.2, left the framework
Se Se Se Se Se Se Se Se Se Se Se Se Se Se Se O O Se Se Se Se Se Se O Se Se Se Se Se Se, ×6, 23.30, +47.2
Se Se Se Se Se Se Se Se Se Se Se Se Se O Se Se O Se O Se Se Se Se Se Se Se Se Se Se Se, ×6, 23.18, +39.4
Se Se Se Se Se Se Se O Se Se Se Se Se O Se Se Se Se O Se Se Se Se Se Se Se Se Se Se Se, Cm, ×3, 23.30, +39.7
Se Se Se Se Se Se Se Se Se Se Se Se Se Se Se Se Se Se O Se Se Se Se O Se Se O Se Se Se, ×6, 23.28, +47.4
Se Se Se Se Se O Se Se Se Se Se Se Se O Se Se Se Se Se Se Se Se Se O Se Se Se Se Se Se, Cm, ×3, 23.35, +22.4
Se Se Se Se Se Se Se Se Se Se Se Se Se Se Se O Se Se O Se Se Se Se O Se Se Se Se Se Se, ×6, 23.23, +40.7
Se Se Se Se Se Se Se Se Se Se Se Se Se O Se Se Se Se Se Se Se O Se Se Se Se Se Se O Se, ×6, 23.41, +47.1
O Se Se Se Se Se Se Se Se Se Se Se Se O Se Se Se Se Se Se Se Se O Se Se Se Se Se Se Se, ×6, 23.24, +48.3
Se Se Se O Se Se Se Se Se Se Se Se Se Se Se Se Se Se Se Se Se Se Se Se Se Se Se O O Se, ×6, 23.34, +47.8
Se Se Se Se Se Se Se Se Se Se Se Se Se Se Se Se Se Se Se Se Se Se Se O O Se Se Se O Se, Cm, ×3, 23.39, +42.1, left the framework
Se Se O O Se Se Se Se O Se Se Se Se Se Se Se Se Se Se Se Se Se Se Se Se Se Se Se Se Se, Cm, ×3, 23.12, +33.1
Se Se Se Se Se Se Se Se O Se Se Se O O Se Se Se Se Se Se Se Se Se Se Se Se Se Se Se Se, ×6, 23.14, +38.0
Se O Se Se Se Se Se Se Se Se Se Se Se O Se Se Se Se O Se Se Se Se Se Se Se Se Se Se Se, Cm, ×3, 23.37, +42.2
Se Se Se Se Se O Se Se Se Se O Se Se Se Se Se Se Se Se Se Se Se Se O Se Se Se Se Se Se, ×6, 23.29, +42.8
Se Se O Se Se Se Se Se Se Se Se Se Se Se Se Se Se Se Se O Se Se Se O Se Se Se Se Se Se, ×6, 23.21, +52.4
Se Se Se Se Se Se Se Se Se Se Se Se Se O Se Se Se Se O Se Se Se Se Se Se Se Se Se Se O, ×6, 23.28, +35.7
O Se Se O Se Se Se Se Se Se Se Se Se Se Se Se Se Se Se Se Se Se Se Se Se O Se Se Se Se, ×6, 23.19, +49.6
O Se Se Se Se Se Se Se Se Se Se Se Se Se Se Se Se Se Se Se Se Se O O Se Se Se Se Se Se, ×6, 23.23, +46.6
Se Se Se O Se Se Se Se Se Se Se Se Se Se O Se Se Se O Se Se Se Se Se Se Se Se Se Se Se, ×6, 23.47, +52.3
Se Se Se Se Se Se Se Se Se Se O Se Se Se Se Se Se Se O Se Se Se Se O Se Se Se Se Se Se, ×6, 23.33, +40.3
Se O Se Se Se Se Se Se Se Se Se Se Se Se Se Se Se Se O Se Se Se Se O Se Se Se Se Se Se, ×6, 23.41, +48.3
Se Se Se Se Se Se Se Se O Se Se Se Se Se Se Se Se Se Se Se O Se Se O Se Se Se Se Se Se, ×6, 23.21, +43.6
Se O Se Se Se Se Se Se Se Se Se Se Se O Se Se Se Se Se Se Se Se Se O Se Se Se Se Se Se, ×6, 23.50, +37.0
Se O Se Se Se O Se Se Se Se Se Se Se O Se Se Se Se Se Se Se Se Se Se Se Se Se Se Se Se, ×6, 23.41, +51.5
Se Se O Se Se Se Se Se Se Se Se Se Se O Se Se Se Se Se O Se Se Se Se Se Se Se Se Se Se, ×6, 23.26, +49.7
O Se Se O Se Se Se Se O Se Se Se Se Se Se Se Se Se Se Se Se Se Se Se Se Se Se Se Se Se, Cm, ×3, 23.22, +39.0
Se Se Se Se Se Se Se Se Se Se O Se Se O Se Se Se Se Se Se Se Se Se O Se Se Se Se Se Se, ×6, 23.32, +32.4
Se Se Se Se Se Se Se Se Se Se Se Se Se Se Se Se Se Se O Se Se Se Se O Se Se Se Se Se O, ×6, 23.41, +41.1
Se Se Se O Se Se Se Se Se Se Se Se Se O Se Se Se Se Se Se Se Se Se O Se Se Se Se Se Se, Cm, ×1, 23.49, +6.5
Se Se Se Se Se Se Se Se O Se Se Se Se Se Se Se Se Se Se Se Se Se Se Se Se O Se Se O Se, ×6, 23.35, +52.6
Se Se Se Se Se Se Se Se Se Se Se Se Se O Se Se Se Se Se O Se Se Se Se Se Se Se Se Se O, ×6, 23.50, +50.8
Se Se Se Se Se Se Se Se Se Se Se Se Se O Se Se Se Se Se Se Se O Se O Se Se Se Se Se Se, ×3, 23.47, +35.6
Se Se Se Se Se O Se Se Se Se Se Se Se O Se Se Se Se Se Se Se O Se Se Se Se Se Se Se Se, ×6, 23.48, +50.9
Se Se Se Se Se O Se Se Se Se Se Se Se O Se Se Se Se Se Se Se Se Se Se Se Se Se Se O Se, ×6, 23.29, +36.1
Se Se Se Se Se Se Se Se Se Se Se Se Se O Se Se Se Se Se Se Se Se Se O Se Se Se Se O Se, ×6, 23.31, +14.5, left the framework
Se Se Se Se Se Se Se Se Se Se Se Se Se Se Se Se Se Se O Se Se Se Se O Se Se Se O Se Se, ×6, 23.34, +50.2
Se Se O Se Se O Se Se Se Se Se Se Se O Se Se Se Se Se Se Se Se Se Se Se Se Se Se Se Se, ×6, 23.13, +45.5
Se Se Se Se Se Se Se Se Se Se Se Se Se Se Se Se O Se Se Se Se Se Se O Se Se Se Se O Se, Cm, ×3, 23.27, +40.4, left the framework
Se Se O Se Se Se Se Se Se Se Se Se Se O Se Se Se Se Se Se Se Se Se O Se Se Se Se Se Se, Cm, ×3, 23.22, +34.1
Se Se Se Se Se Se Se Se Se Se Se Se Se O Se Se Se Se Se Se Se Se Se O Se Se Se O Se Se, ×3, 23.40, +41.3
Se Se Se Se Se O Se Se Se Se Se Se Se Se Se Se Se Se O Se Se Se Se Se Se Se Se Se O Se, Cm, ×3, 23.40, +48.4
O Se Se Se Se Se Se Se Se Se Se Se Se O Se Se O Se Se Se Se Se Se Se Se Se Se Se Se Se, ×6, 23.34, +52.4
Se Se Se O Se Se Se Se Se Se Se Se Se Se Se Se Se Se Se Se Se Se Se Se Se O Se Se Se O, ×6, 23.31, +50.4
O Se O Se Se Se Se Se Se Se Se Se Se Se Se Se Se Se Se Se Se Se Se Se Se Se Se Se O Se, ×6, 23.21, +52.5
Se Se Se Se Se Se Se Se O Se Se Se O Se Se Se Se Se Se Se O Se Se Se Se Se Se Se Se Se, ×6, 23.13, +49.6
Se Se Se Se Se O Se Se Se Se Se Se Se Se Se Se Se Se Se Se Se Se Se O Se Se Se Se O Se, ×6, 23.25, +28.0, left the framework
O Se Se Se Se O Se Se Se Se Se Se Se O Se Se Se Se Se Se Se Se Se Se Se Se Se Se Se Se, ×6, 23.26, +44.9
Se Se O Se Se Se Se Se Se Se Se Se Se Se Se O Se Se Se Se Se Se Se O Se Se Se Se Se Se, ×6, 23.15, +47.2
Se Se Se Se Se Se Se Se Se Se Se Se Se Se Se Se Se Se Se Se Se Se O O Se Se Se Se Se O, Cm, ×3, 23.28, +51.7
O Se Se Se Se Se Se Se Se Se Se Se Se O Se Se Se Se Se Se Se Se Se O Se Se Se Se Se Se, Cm, ×3, 23.38, +26.8
Se Se Se Se Se Se Se Se Se O Se Se Se Se Se Se Se Se O Se Se Se Se Se Se Se Se Se O Se, Cm, ×3, 23.47, +50.0
Se Se Se Se Se Se Se Se Se Se Se Se Se O Se Se O Se Se Se Se Se Se Se Se Se Se Se O Se, ×6, 23.34, +46.6
O Se Se Se Se Se Se Se Se Se Se Se Se O Se Se Se Se Se Se Se Se Se Se Se Se O Se Se Se, ×6, 23.36, +52.0
Se Se Se Se Se Se Se Se Se Se Se Se Se O Se Se Se Se O Se Se Se Se Se Se Se Se Se O Se, ×6, 23.27, +29.2
Se Se Se O Se Se Se Se Se Se Se Se Se Se Se Se Se Se Se O Se Se Se O Se Se Se Se Se Se, Cm, ×3, 23.34, +33.9
Se Se Se Se Se Se Se Se Se Se Se Se Se Se Se O Se Se Se Se Se O Se O Se Se Se Se Se Se, ×6, 23.38, +50.2

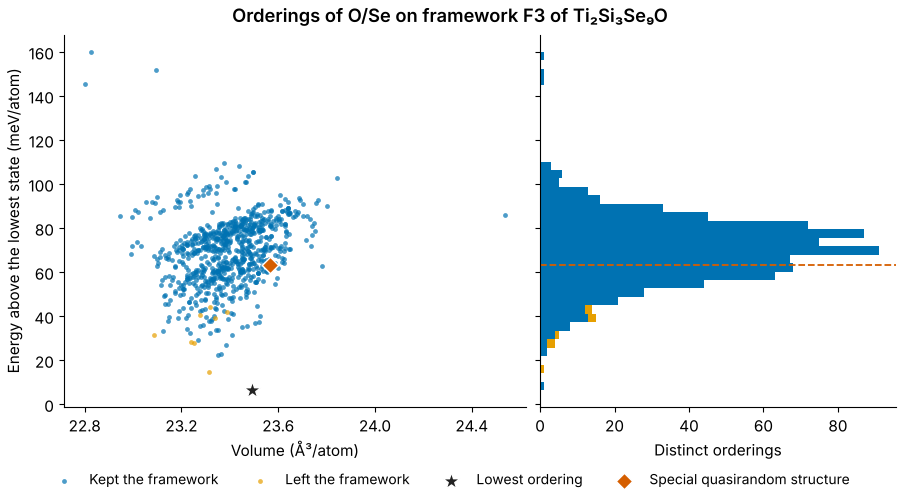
The 790 distinct orderings of O/Se in the 45-atom cell of framework F3 lie from +6.5 to +160.2 meV/atom once relaxed. The special quasirandom structure lies at +63.2. The mean over all arrangements is +68.8. In 8 the atoms left the framework.
